# Growing a film: the amorphous limit and substrates: Sr6Ti3Ge2RuO18, polymorph F1

The nominal charges in Sr6Ti3Ge2RuO18 are Sr +2, Ti +4, Ge +4, Ru +4 and O -2.

Five copies of S1, of 120 atoms each, were melted in the learned potential at 5000 K, which is superheated and no melting point, and held there for 8 ps. Each liquid was relaxed as it stood, and also cooled from 3750 to 1000 K at 85.9 K/ps and then relaxed.

To melt it, the crystal was expanded and heated in steps. The slowest element's mean square displacement in each step, as the median of the five, and then in each held liquid over its second half:
```
1200 K  0.05 Å²
1600 K  0.09 Å²
2000 K  0.11 Å²
2500 K  0.32 Å²
3200 K  0.25 Å²
4000 K  0.50 Å²
5000 K  8.61 Å²
in the liquids: 16.5 12.7 16.5 20.9 9.4 Å²
```

Energies in meV/atom at 0 K. Strongest Bragg peak (S1 has 1.00; above 0.5 not counted as a glass). Share of the nominal anions bonded to another one.
```
melt  quench   E - E(S1)  V/V(S1)  Bragg peak  paired anions
   1  at once     +278.2     1.33        0.14           0.06
   2  at once     +300.0     1.35        0.12           0.00
   3  at once     +299.5     1.30        0.12           0.08
   4  at once     +276.8     1.32        0.14           0.06
   5  at once     +249.0     1.32        0.12           0.03
   1  cooled      +160.0     1.30        0.15           0.00
   2  cooled      +173.1     1.31        0.13           0.00
   3  cooled      +182.6     1.35        0.16           0.00
   4  cooled      +171.0     1.28        0.11           0.00
   5  cooled      +167.5     1.26        0.14           0.00
at once: 5 glasses, lowest +249.0, mean +280.7, standard deviation 20.9
cooled: 5 glasses, lowest +160.0, mean +170.8, standard deviation 8.2
```

The samples are small and were cooled in picoseconds, so a real amorphous film would lie lower, and the limit is an upper bound. The standard deviation is between melts, and leaves out the error of the potential. Only lattices were compared, with nothing calculated of the interface or of reactions at it. Matches in large cells often arise by chance. The potential's own check rates its energies of these glasses as unusually uncertain.

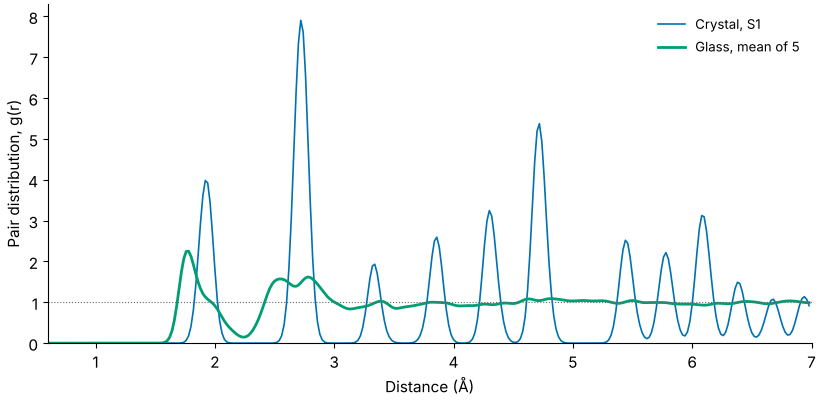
The pair distribution of all atoms in S1 and in the cooled glasses, broadened by 0.05 Å.

Each close polymorph's matches follow. Planes are indexed in the conventional cell on the first line, and a positive strain stretches the film.

```
F1: Pm-3m, a b c 3.867 3.867 3.867, angles 90.0 90.0 90.0, from DFT, at this ordering's positions with shared sites taken as one
substrate  face        film plane  cells, film:substrate  area (Å²)  film's strains (%)
GaP        (0 0 1)     (1 0 0)                       1:1       14.8  -0.54 -0.54
Si         (0 0 1)     (1 0 0)                       1:1       14.8  -0.62 -0.62
CaF2       (0 0 1)     (1 0 0)                       1:1       14.6  -1.02 -1.02
SrTiO3     (0 0 1)     (1 0 0)                       1:1       15.2  +0.78 +0.78
NaCl       (0 0 1)     (1 0 0)                       1:1       15.4  +1.51 +1.51
LiF        (0 0 1)     (1 0 0)                       1:2       15.8  +2.85 +2.85
substrates that match: 14 of 29, the first 6 shown
```

Those substrates' conventional cells, in Å, as relaxed in r²SCAN+rVV10:
```
GaP      F-43m     5.439 5.439 5.439
Si       Fd-3m     5.434 5.434 5.434
CaF2     Fm-3m     5.413 5.413 5.413
SrTiO3   Pm-3m     3.897 3.897 3.897
NaCl     Fm-3m     5.551 5.551 5.551
LiF      Fm-3m     3.977 3.977 3.977
```
